# Elastic constants: AcV9Sn2, polymorph F1 (part 2 of 2)

Calculated with VASP (r²SCAN+rVV10).

AcV9Sn2 is treated as an alloy, with no charges.

## Elastic constants of AcV9Sn2, polymorph F1

The last point's cell, positions and forces are:

```
  volume of cell :      220.84
      direct lattice vectors                 reciprocal lattice vectors
     4.463733500 -0.000000029  0.000000000     0.224027712  0.131929308 -0.000000000
    -2.231866725  3.789908415  0.000000000     0.000000002  0.263858620 -0.000000000
     0.000000000  0.000000000 13.054211600    -0.000000000 -0.000000000  0.076603630

 POSITION                                       TOTAL-FORCE (eV/Angst)
 -----------------------------------------------------------------------------------
      0.00000      2.50278      9.93279         0.000000      0.004830      0.002774
      0.00000      2.53705      1.57362         0.000000      0.000575     -0.001760
      0.00000      2.51795     12.25445         0.000000      0.000465      0.000509
      2.23187      1.27196      0.79976        -0.000000     -0.000465     -0.000509
      2.23187      1.25286     11.48059        -0.000000     -0.000575      0.001760
      2.23187      1.28713      3.12142        -0.000000     -0.004830     -0.002774
      0.00000      0.00000      0.00000        -0.000000      0.000000      0.000000
      2.23187      3.77010     10.50571        -0.000000     -0.000800      0.002810
      0.00000      0.01981      2.54850         0.000000      0.000800     -0.002810
      0.00000      2.53716      4.31405        -0.000000     -0.000082      0.000389
      2.23187      1.25275      8.74016         0.000000      0.000082     -0.000389
      0.00000      0.00000      6.52711        -0.000000      0.000000      0.000000
 -----------------------------------------------------------------------------------
    total drift:                                0.000000     -0.000000      0.000000
```

Strain 2 reversed is ε₁ = −2%.

```
point 1
DAV:  44    -0.261211825433E+03   -0.56329E-06   -0.54177E-06106320   0.259E-02
   1 F= -.26121183E+03 E0= -.26121183E+03  d E =0.000000E+00  mag=     2.5078
  in kB      26.63526     1.90642     2.14813    -0.00000     2.62525     0.00000
  largest force 104.6 meV/Å
point 2
DAV:  24    -0.261217867135E+03   -0.41157E-06   -0.34324E-06100290   0.221E-02
   1 F= -.26121787E+03 E0= -.26121787E+03  d E =0.000000E+00  mag=     2.5469
  in kB      21.36578     2.60427     1.08245    -0.00000     2.48834     0.00000
  largest force 34.2 meV/Å
point 3
DAV:  12    -0.261218110131E+03   -0.50691E-06   -0.46291E-06110340   0.259E-02
   1 F= -.26121811E+03 E0= -.26121811E+03  d E =0.000000E+00  mag=     2.5493
  in kB      21.87769     2.11686     0.94589    -0.00000     2.46948     0.00000
  largest force 7.9 meV/Å
point 4
DAV:   9    -0.261218109949E+03   -0.29257E-06   -0.33167E-06120070   0.273E-02
   1 F= -.26121811E+03 E0= -.26121811E+03  d E =0.000000E+00  mag=     2.5501
  in kB      21.76607     2.26860     0.98418    -0.00000     2.49635     0.00000
  largest force 4.1 meV/Å
point 5
DAV:  14    -0.261218113889E+03   -0.28980E-07   -0.15857E-07 72960   0.957E-03
   1 F= -.26121811E+03 E0= -.26121811E+03  d E =0.000000E+00  mag=     2.5499
  in kB      21.79039     2.20799     0.93523    -0.00000     2.46912     0.00000
  largest force 8.3 meV/Å
point 6
DAV:  14    -0.261218113461E+03   -0.20569E-07   -0.15151E-07 72960   0.950E-03
   1 F= -.26121811E+03 E0= -.26121811E+03  d E =0.000000E+00  mag=     2.5508
  in kB      21.76815     2.23615     0.94343    -0.00000     2.48754     0.00000
  largest force 7.6 meV/Å
point 7
DAV:  14    -0.261218113521E+03    0.58208E-10   -0.14870E-07 72960   0.939E-03
   1 F= -.26121811E+03 E0= -.26121811E+03  d E =0.000000E+00  mag=     2.5502
  in kB      21.78697     2.24147     0.97442    -0.00000     2.46455     0.00000
  largest force 3.8 meV/Å
point 8
DAV:  14    -0.261218110419E+03   -0.13519E-07   -0.14912E-07 72960   0.971E-03
   1 F= -.26121811E+03 E0= -.26121811E+03  d E =0.000000E+00  mag=     2.5502
  in kB      21.85636     2.25399     1.01858    -0.00000     2.46718     0.00000
  largest force 3.8 meV/Å
point 9
DAV:  14    -0.261218113880E+03   -0.12406E-07   -0.16838E-07 72960   0.994E-03
   1 F= -.26121811E+03 E0= -.26121811E+03  d E =0.000000E+00  mag=     2.5506
  in kB      21.84197     2.23986     0.97967    -0.00000     2.47412     0.00000
  largest force 3.9 meV/Å
point 10
DAV:  19    -0.261216938961E+03   -0.48744E-06   -0.45662E-06106300   0.213E-02
   1 F= -.26121694E+03 E0= -.26121694E+03  d E =0.000000E+00  mag=     2.5677
  in kB      20.88510     1.34524    -0.08606    -0.00000     2.42051     0.00000
  largest force 54.7 meV/Å
point 11
DAV:  16    -0.261218112242E+03   -0.41795E-06   -0.48681E-06111410   0.227E-02
   1 F= -.26121811E+03 E0= -.26121811E+03  d E =0.000000E+00  mag=     2.5517
  in kB      21.76265     2.18723     0.97144    -0.00000     2.46805     0.00000
  largest force 5.6 meV/Å
point 12
DAV:  46    -0.261218087774E+03   -0.11864E-05   -0.24369E-05106800   0.678E-02
   1 F= -.26121809E+03 E0= -.26121809E+03  d E =0.000000E+00  mag=     2.5468
  in kB      21.09360     1.46467     0.30200    -0.00000     2.46321     0.00000
  largest force 8.6 meV/Å
point 13
DAV:  14    -0.261218090119E+03   -0.13446E-06   -0.12800E-06 94570   0.178E-02
   1 F= -.26121809E+03 E0= -.26121809E+03  d E =0.000000E+00  mag=     2.5460
  in kB      22.01060     2.36080     1.13989    -0.00000     2.45676     0.00000
  largest force 12.6 meV/Å
point 14
DAV:  42    -0.261218010065E+03   -0.93693E-07   -0.22249E-06 91510   0.173E-02
   1 F= -.26121801E+03 E0= -.26121801E+03  d E =0.000000E+00  mag=     2.5396
  in kB      21.81527     2.27651     0.94840    -0.00000     2.43574     0.00000
  largest force 8.9 meV/Å
point 15
DAV:  16    -0.261218098104E+03   -0.39358E-06   -0.37284E-06105040   0.245E-02
   1 F= -.26121810E+03 E0= -.26121810E+03  d E =0.000000E+00  mag=     2.5459
  in kB      21.89274     2.30560     1.08530    -0.00000     2.45574     0.00000
  largest force 6.4 meV/Å
point 16
DAV:  14    -0.261218107948E+03   -0.22887E-07   -0.28939E-07 73010   0.121E-02
   1 F= -.26121811E+03 E0= -.26121811E+03  d E =0.000000E+00  mag=     2.5473
  in kB      21.86057     2.24001     1.00569    -0.00000     2.45793     0.00000
  largest force 2.5 meV/Å
point 17
DAV:  14    -0.261218108229E+03   -0.99426E-08   -0.14810E-07 72950   0.819E-03
   1 F= -.26121811E+03 E0= -.26121811E+03  d E =0.000000E+00  mag=     2.5474
  in kB      21.84947     2.22927     1.00876    -0.00000     2.45905     0.00000
  largest force 4.9 meV/Å
```

The last point's cell, positions and forces are:

```
  volume of cell :      212.18
      direct lattice vectors                 reciprocal lattice vectors
     4.288685100 -0.000000028  0.000000000     0.233171702  0.131929308 -0.000000000
    -2.144342525  3.789908414  0.000000000     0.000000002  0.263858620 -0.000000000
     0.000000000  0.000000000 13.054211600    -0.000000000 -0.000000000  0.076603630

 POSITION                                       TOTAL-FORCE (eV/Angst)
 -----------------------------------------------------------------------------------
      0.00000      2.55423      9.91135         0.000000      0.000130     -0.001225
      0.00000      2.51334      1.60032        -0.000000     -0.000193     -0.002948
      0.00000      2.53685     12.25533         0.000000      0.000134      0.001411
      2.14434      1.25306      0.79888        -0.000000     -0.000134     -0.001411
      2.14434      1.27657     11.45389         0.000000      0.000193      0.002948
      2.14434      1.23568      3.14287        -0.000000     -0.000130      0.001225
      0.00000      0.00000      0.00000        -0.000000     -0.000000     -0.000000
      0.00000      0.02267     10.47256         0.000000      0.000316     -0.004928
      2.14434      3.76723      2.58165        -0.000000     -0.000316      0.004928
      0.00000      2.51391      4.33150        -0.000000     -0.000223      0.000583
      2.14434      1.27600      8.72271         0.000000      0.000223     -0.000583
      0.00000      0.00000      6.52711        -0.000000     -0.000000     -0.000000
 -----------------------------------------------------------------------------------
    total drift:                               -0.000000      0.000000     -0.000000
```

### From the stresses to their changes

With a finite basis, VASP's normal stresses carry an offset, which its energies don't, and which falls as one over the volume. It can be read from any strain that changes the volume, provided that both its cells settled and stayed in the same state. Between the two signs, Simpson's rule gives the work per volume as (σ₊ + 4σ₀ + σ₋)·ε/3, and the excess of that over the rise in energy per volume, divided by the change in relative volume, is the offset.

| strain | work (MPa) | rise in energy (MPa) | change in relative volume | offset (GPa) |
| --- | --- | --- | --- | --- |
| 1 | 49.69 | -6.47 | 0.040 | 1.404 |
| 2 | 57.17 | -1.42 | 0.040 | 1.465 |

Their median, 1.434 GPa, times the unstrained volume over the cell's own, is taken off every normal stress from here on. The values span 0.061 GPa. That leaves the unstrained cell with a stress of 0.003 0.003 0.017 0.000 0.000 0.000 GPa.

Strain 1. Less the offset, the relaxed stress is 1.908 1.154 2.568 1.852 0.000 0.000 GPa, and the opposite strain's -1.951 -1.144 -3.451 -2.078 0.000 0.000. Half their difference is 1.929 1.149 3.010 1.965 0.000 0.000 GPa. From the first points, with the atoms clamped, it is 1.872 1.087 3.522 1.974 0.000 0.000 GPa. The atoms relaxed away from where the strain put them. Taking half the difference between the two signs, the root mean square and the largest shift of each element are, in mÅ: V 15.6 and 24.7; Sn 22.3 and 22.3; Ac 0.0 and 0.0.

Strain 2. Less the offset, the relaxed stress is 3.604 1.456 1.304 0.247 0.000 0.000 GPa, and the opposite strain's -3.649 -1.687 -1.565 -0.246 0.000 0.000. Half their difference is 3.626 1.572 1.434 0.246 0.000 0.000 GPa. From the first points, with the atoms clamped, it is 4.021 1.551 1.554 0.254 0.000 0.000 GPa. The atoms relaxed away from where the strain put them. Taking half the difference between the two signs, the root mean square and the largest shift of each element are, in mÅ: V 20.6 and 27.9; Sn 14.5 and 14.5; Ac 0.0 and 0.0.

### Checks

The energies give a second estimate of each strain's stiffness, ε·Cε/|ε|², which owes nothing to the stresses. It can be much noisier, since the number of plane waves changes in steps with the cell, and so is only a check against gross errors. The sag is the work done on a cell, by the trapezoid rule, less its rise in energy, as a mean over the two signs. It is near zero if the response is linear, and large if the atoms or electrons fell into another state.

| strain | stiffness from the stresses (GPa) | from the energies (GPa) | mean sag (meV/atom) | largest shift of an atom (mÅ) | largest stress that the fit misses (GPa) |
| --- | --- | --- | --- | --- | --- |
| 1 | 91.7 | 92.4 | -0.056 | 29.2 | 0.039 |
| 2 | 181.3 | 182.0 | -0.016 | 30.2 | 0.070 |

To test the strain's size, strain 1 was repeated at half of it.

For ε₃ = 1%, ε₄ = 1.5%, the points were:

```
point 1
DAV:  47    -0.261245819187E+03   -0.54793E-06   -0.36990E-06100848   0.184E-02
   1 F= -.26124582E+03 E0= -.26124582E+03  d E =0.000000E+00  mag=     2.6559
  in kB     -23.52382   -19.68210   -32.24983     0.00000    -9.48800    -0.00000
  largest force 90.8 meV/Å
point 2
DAV:  21    -0.261247997141E+03   -0.45602E-06   -0.34822E-06113928   0.255E-02
   1 F= -.26124800E+03 E0= -.26124800E+03  d E =0.000000E+00  mag=     2.6365
  in kB     -22.98240   -19.40939   -28.98891     0.00000    -9.31647    -0.00000
  largest force 21.8 meV/Å
point 3
DAV:  10    -0.261248035294E+03   -0.27266E-06   -0.21189E-06 98160   0.207E-02
   1 F= -.26124804E+03 E0= -.26124804E+03  d E =0.000000E+00  mag=     2.6383
  in kB     -22.80690   -19.23721   -29.30263     0.00000    -9.32488    -0.00000
  largest force 3.4 meV/Å
point 4
DAV:   6    -0.261248038604E+03    0.40769E-06   -0.34170E-06126612   0.434E-02
   1 F= -.26124804E+03 E0= -.26124804E+03  d E =0.000000E+00  mag=     2.6378
  in kB     -22.84704   -19.25056   -29.25526     0.00000    -9.31575    -0.00000
  largest force 2.1 meV/Å
point 5
DAV:  14    -0.261248039321E+03   -0.36962E-08   -0.78117E-08 67320   0.629E-03
   1 F= -.26124804E+03 E0= -.26124804E+03  d E =0.000000E+00  mag=     2.6378
  in kB     -22.82955   -19.23081   -29.23142     0.00000    -9.32329    -0.00000
  largest force 2.2 meV/Å
```

For ε₃ = −1%, ε₄ = −1.5%, the points were:

```
point 1
DAV:  46    -0.261245420037E+03    0.53270E-06   -0.27141E-06 96228   0.193E-02
   1 F= -.26124542E+03 E0= -.26124542E+03  d E =0.000000E+00  mag=     2.5184
  in kB      -4.55735    -8.44422     5.39167    -0.00000    10.09987     0.00000
  largest force 104.2 meV/Å
point 2
DAV:  18    -0.261247806953E+03   -0.39528E-06   -0.34907E-06106320   0.211E-02
   1 F= -.26124781E+03 E0= -.26124781E+03  d E =0.000000E+00  mag=     2.5408
  in kB      -5.00237    -8.98531     1.62655    -0.00000     9.98831     0.00000
  largest force 12.7 meV/Å
point 3
DAV:   9    -0.261247835037E+03   -0.21193E-06   -0.43640E-06113520   0.311E-02
   1 F= -.26124784E+03 E0= -.26124784E+03  d E =0.000000E+00  mag=     2.5411
  in kB      -5.22099    -9.09579     1.73876    -0.00000    10.02057     0.00000
  largest force 4.6 meV/Å
point 4
DAV:   8    -0.261247835136E+03   -0.28683E-06   -0.11149E-06 86172   0.205E-02
   1 F= -.26124784E+03 E0= -.26124784E+03  d E =0.000000E+00  mag=     2.5406
  in kB      -5.07801    -9.03302     1.85087    -0.00000    10.00196     0.00000
  largest force 3.0 meV/Å
point 5
DAV:  14    -0.261247687675E+03    0.65207E-07   -0.82593E-07 88092   0.146E-02
   1 F= -.26124769E+03 E0= -.26124769E+03  d E =0.000000E+00  mag=     2.5364
  in kB      -4.63248    -9.21508     2.01267    -0.00000     9.99765     0.00000
  largest force 18.9 meV/Å
point 6
DAV:  14    -0.261247831633E+03   -0.76208E-07   -0.62632E-07 87324   0.141E-02
   1 F= -.26124783E+03 E0= -.26124783E+03  d E =0.000000E+00  mag=     2.5400
  in kB      -5.06302    -9.08270     1.82740    -0.00000    10.02213     0.00000
  largest force 5.0 meV/Å
point 7
DAV:  14    -0.261247658594E+03    0.11332E-06   -0.86009E-07 88488   0.159E-02
   1 F= -.26124766E+03 E0= -.26124766E+03  d E =0.000000E+00  mag=     2.5364
  in kB      -4.66074    -9.23278     1.99577    -0.00000     9.95614     0.00000
  largest force 14.4 meV/Å
point 8
DAV:  14    -0.261247815164E+03   -0.42237E-07   -0.47395E-07 86484   0.127E-02
   1 F= -.26124782E+03 E0= -.26124782E+03  d E =0.000000E+00  mag=     2.5391
  in kB      -4.95384    -9.12786     1.87264    -0.00000    10.01061     0.00000
  largest force 3.0 meV/Å
point 9
DAV:  14    -0.261247798539E+03   -0.19569E-07   -0.15466E-07 65664   0.929E-03
   1 F= -.26124780E+03 E0= -.26124780E+03  d E =0.000000E+00  mag=     2.5390
  in kB      -4.90552    -9.17600     1.87674    -0.00000     9.98006     0.00000
  largest force 11.0 meV/Å
point 10
DAV:  14    -0.261247814074E+03   -0.43219E-08   -0.19782E-07 65664   0.106E-02
   1 F= -.26124781E+03 E0= -.26124781E+03  d E =0.000000E+00  mag=     2.5394
  in kB      -4.95893    -9.14215     1.85246    -0.00000    10.00643     0.00000
  largest force 5.0 meV/Å
point 11
DAV:  14    -0.261247596464E+03   -0.14032E-07   -0.92411E-07 88056   0.173E-02
   1 F= -.26124760E+03 E0= -.26124760E+03  d E =0.000000E+00  mag=     2.5416
  in kB      -4.97413    -9.44208     1.60470    -0.00000     9.93204     0.00000
  largest force 26.4 meV/Å
point 12
DAV:  14    -0.261247804334E+03   -0.10932E-07   -0.55649E-07 87420   0.147E-02
   1 F= -.26124780E+03 E0= -.26124780E+03  d E =0.000000E+00  mag=     2.5398
  in kB      -4.99054    -9.23421     1.79301    -0.00000    10.00143     0.00000
  largest force 5.6 meV/Å
point 13
DAV:  14    -0.261247615241E+03   -0.60241E-07   -0.73125E-07 87852   0.162E-02
   1 F= -.26124762E+03 E0= -.26124762E+03  d E =0.000000E+00  mag=     2.5423
  in kB      -5.08230    -9.60941     1.54531    -0.00000     9.95786     0.00000
  largest force 21.0 meV/Å
point 14
DAV:  14    -0.261247794927E+03   -0.50943E-07   -0.51760E-07 87312   0.128E-02
   1 F= -.26124779E+03 E0= -.26124779E+03  d E =0.000000E+00  mag=     2.5403
  in kB      -4.99861    -9.28453     1.77659    -0.00000     9.99873     0.00000
  largest force 3.3 meV/Å
point 15
DAV:  14    -0.261247795201E+03   -0.10165E-07   -0.65275E-08 65700   0.546E-03
   1 F= -.26124780E+03 E0= -.26124780E+03  d E =0.000000E+00  mag=     2.5402
  in kB      -4.98526    -9.26807     1.78480    -0.00000     9.99593     0.00000
  largest force 3.1 meV/Å
```

Less the offset, the relaxed stress is 0.863 0.503 1.503 0.932 0.000 0.000 GPa, and the opposite strain's -0.950 -0.522 -1.627 -1.000 0.000 0.000. Half their difference is 0.907 0.512 1.565 0.966 0.000 0.000 GPa. Doubled, that is 1.813 1.025 3.130 1.932 0.000 0.000 GPa, against the whole strain's 1.929 1.149 3.010 1.965 0.000 0.000. The difference has a part of 0.0401 GPa that is common to the three normal stresses, and at most 0.1605 GPa besides. The first is read as noise in the pressure, which any strain would have, and over a normal strain of 2% it is 2.00 GPa in a constant. The second holds noise as well as any curvature, and over the whole strain's smallest component, 2%, it is 8.03 GPa.

### The tensor

A least-squares fit of a tensor with the crystal's symmetry to all these stresses has 2 to spare. It leaves at most 3.50 GPa unexplained in a constant, and a standard deviation of 3.06 GPa. With the atoms relaxed it is, in GPa:

```
   181.3     78.6     75.2     12.9      0.0      0.0
    78.6    181.3     75.2    -12.9      0.0      0.0
    75.2     75.2    150.5      0.0      0.0      0.0
    12.9    -12.9      0.0     65.5      0.0      0.0
     0.0      0.0      0.0      0.0     65.5     12.9
     0.0      0.0      0.0      0.0     12.9     51.4
```

With the atoms clamped it is:

```
   201.1     77.5     75.2     13.0      0.0      0.0
    77.5    201.1     75.2    -13.0      0.0      0.0
    75.2     75.2    176.1      0.0      0.0      0.0
    13.0    -13.0      0.0     65.8      0.0      0.0
     0.0      0.0      0.0      0.0     65.8     13.0
     0.0      0.0      0.0      0.0     13.0     61.8
```

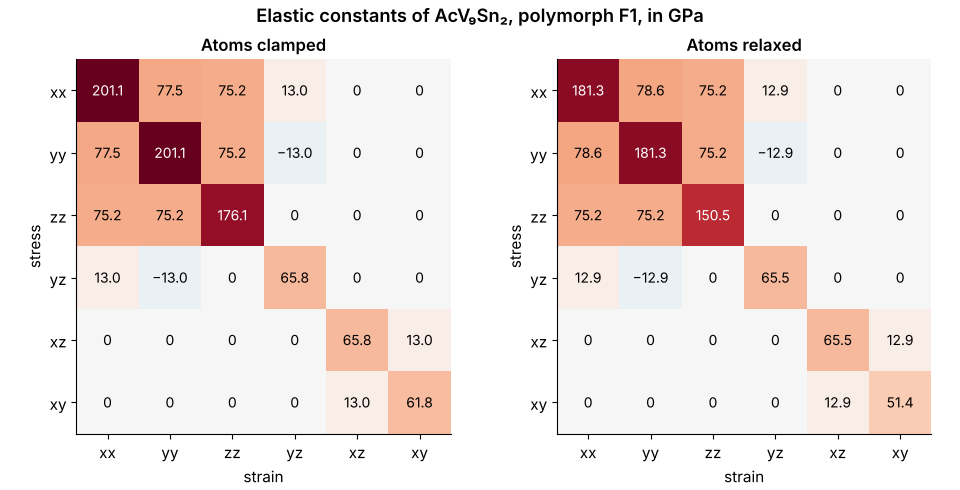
The elastic constants of polymorph F1 in GPa, with the atoms carried along by the strain (left) and after they relax (right). The atoms' own relaxation lowers the six diagonal constants by up to 17%.

The error bar of a constant is taken as the root of the summed squares of the fit's scatter and the change with the size of the strain, which is √(3.06² + 8.03²) = 8.59 GPa. A constant with an index of 1, 2 or 3 also has the noise in the pressure, which makes √(8.59² + 2.00²) = 8.82 GPa. It covers those alone, as far as the runs here test them. It leaves out the k-mesh, which wasn't tested, the cutoff, the Fourier grids, the limit on forces, the stress left in the unstrained cell, the functional's error and the effect of temperature.

A crystal is mechanically stable if every strain costs energy, which needs all six eigenvalues to be positive in Kelvin's form, where each shear's row and column is multiplied by √2. They are 85.6, 87.5, 87.5, 146.2, 146.2 and 324.8 GPa. It is mechanically stable, since the tensor's least eigenvalue is 85.6 GPa, for a strain in the proportions ε₁ = −0.43, ε₂ = −0.43, ε₃ = 1. This tests uniform strains only. The atoms relax within each strained cell's own size and symmetry, so an unstable vibration need not show.

### A polycrystal's moduli

The compliance is the tensor's inverse. In 1/TPa it is:

```
    7.83    -2.41    -2.71    -2.01     0.00     0.00
   -2.41     7.83    -2.71     2.01     0.00     0.00
   -2.71    -2.71     9.35     0.00     0.00     0.00
   -2.01     2.01     0.00    16.06     0.00     0.00
    0.00     0.00     0.00     0.00    16.06    -4.03
    0.00     0.00     0.00     0.00    -4.03    20.47
```

Voigt's bound gives every grain the same strain. With A = C₁₁ + C₂₂ + C₃₃ = 513.1, B = C₁₂ + C₁₃ + C₂₃ = 229.0 and D = C₄₄ + C₅₅ + C₆₆ = 182.4 GPa, the bulk modulus is (A + 2B)/9 = 107.9 GPa and the shear modulus (A − B + 3D)/15 = 55.4 GPa. Reuss's bound gives every grain the same stress. The same sums of the compliance are A′ = 25.00, B′ = -7.82 and D′ = 52.59 per TPa, so the bulk modulus is 1/(A′ + 2B′) = 106.9 GPa and the shear modulus 15/(4A′ − 4B′ + 3D′) = 51.9 GPa.

Hill's means of the two bounds are K = 107.4 GPa and G = 53.7 GPa. Young's modulus is then 9KG/(3K + G) = 138.0 GPa, and Poisson's ratio (3K − 2G)/(6K + 2G) = 0.286. The universal index of anisotropy comes from the ratios of the bounds, as 5 × 55.416/51.889 + 107.908/106.909 − 6 = 0.35, where an isotropic solid has 0.

Pugh's ratio K/G is 2.00. The larger it is, the more easily the crystal shears for its resistance to compression.

### How it depends on direction

Written with four indices, C_ijkl is the entry of Voigt's matrix, and S_ijkl is that of the compliance above, halved for each of its two pairs of indices that is a shear. Along a unit vector n, Young's modulus is 1/(S_ijkl n_i n_j n_k n_l), and the linear compressibility, by which a pressure shortens that direction, is S_ijkk n_i n_j. The shear modulus and Poisson's ratio also depend on a second direction at right angles, so the table has their ranges. The squares of the three sound speeds are the eigenvalues of C_ijkl n_j n_l over the density. The directions are those of the conventional cell.

| direction | Young's modulus (GPa) | linear compressibility (1/TPa) | shear modulus (GPa) | Poisson's ratio | sound speeds (km/s) |
| --- | --- | --- | --- | --- | --- |
| [1 0 0] | 127.8 | 2.71 | 43.7 to 73.1 | 0.20 to 0.46 | 2.49, 3.21, 5.06 |
| [0 0 1] | 107.0 | 3.94 | 62.3 | 0.29 | 3.04, 3.04, 4.61 |
| [1 −1 0] | 127.8 | 2.71 | 48.8 to 62.3 | 0.31 to 0.35 | 2.69, 3.01, 5.08 |
| [1 0 1] | 116.2 | 3.81 | 50.4 to 66.3 | 0.21 to 0.35 | 2.73, 3.09, 4.80 |
| [1 −1 1] | 122.3 | 3.63 | 44.0 to 73.1 | 0.13 to 0.43 | 2.50, 3.21, 4.88 |
| [1 −1 −1] | 137.1 | 3.63 | 48.4 to 51.9 | 0.24 to 0.26 | 2.68, 2.71, 5.08 |

Over all directions, given as Cartesian unit vectors, Young's modulus runs from 107.0 GPa along (0.00, 0.00, 1.00) to 178.1 GPa along (0.71, -0.41, -0.57), and the linear compressibility runs from 2.71 per TPa along (0.69, 0.72, 0.00) to 3.94 per TPa along (0.00, 0.00, 1.00). The shear modulus runs from 43.2 to 73.1 GPa, and Poisson's ratio from 0.12 to 0.46.

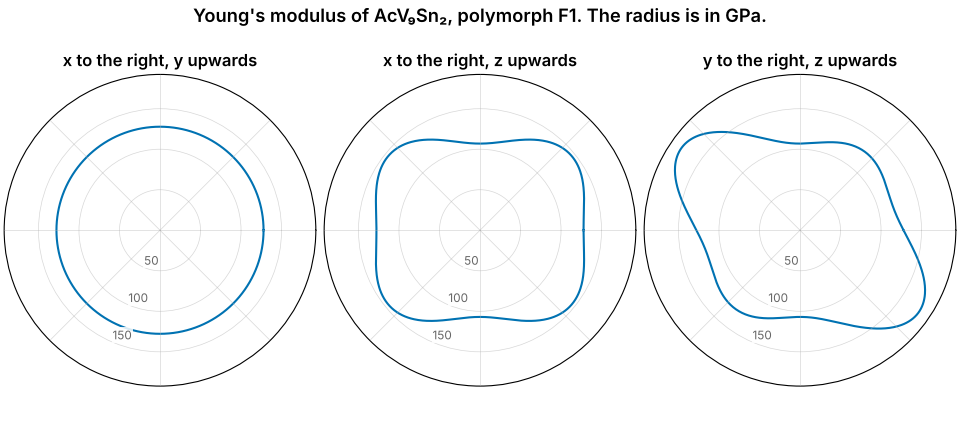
Young's modulus of polymorph F1 along each direction in the three Cartesian planes. An isotropic solid would give three equal circles. Over all directions, in these planes or not, it runs from 107.0 to 178.1 GPa.

### Sound and the Debye temperature

With the standard atomic masses, or that of one of its longest-lived isotopes for an element that has none, the cell's 922.92 u in 216.51 Å³ make a density ρ of 7.078 g/cm³. In a polycrystal the longitudinal speed is √((K + 4G/3)/ρ) = 5.028 km/s and the transverse √(G/ρ) = 2.753 km/s. With these as v_l and v_t, Debye's mean speed is v = [(2/v_t³ + 1/v_l³)/3]^(−1/3) = 3.070 km/s. Averaging the single crystal's own 1/v³ over directions gives 3.052 km/s instead. With 12 atoms in the cell, Debye's wave number is k_D = (6π² N/V)^(1/3) = 1.4861 per Å, and the Debye temperature is ħ k_D v/k_B = 348 K. It governs the lattice's heat capacity at low temperatures, and ignores the optical branches.

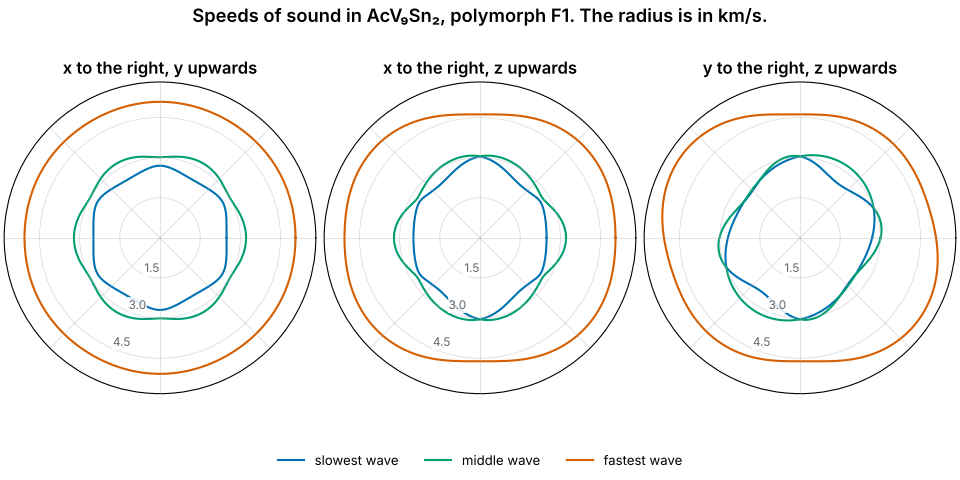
The phase speeds of the three sound waves of polymorph F1 along each direction in the three Cartesian planes. In these planes the slowest falls to 2.47 km/s, and the fastest reaches 5.39 km/s.

For error bars, the working above was repeated on 1,000 tensors. In each, every independent constant was shifted by a Gaussian draw with a standard deviation of 8.59 GPa. The noise in the pressure, 2.00 GPa, was drawn once for all the constants whose indices are both at most 3, and separately for each that has one such index. Half the range that holds the middle 68% of the results gives K = 107.4 ± 5.0 GPa, G = 53.7 ± 4.7 GPa, a Young's modulus of 138.0 ± 10.4 GPa, a Poisson's ratio of 0.286 ± 0.019, a longitudinal speed of 5.03 ± 0.11 km/s, a transverse speed of 2.75 ± 0.12 km/s and a Debye temperature of 348 ± 15 K. These leave out the uncertainty of Hill's mean itself, which the bounds put within ±0.5 GPa for K and ±1.8 GPa for G.

### Films

A film that is held to a substrate has an equal strain e in its plane and no stress on its faces. Its energy per volume is M e², where M is the plane's biaxial modulus, and its strain along the normal is proportional to e. The tensor gives these for the low-index planes:

| plane | biaxial modulus (GPa) | normal strain over e | energy at a misfit of 2% (meV/atom) |
| --- | --- | --- | --- |
| (1 0 0) | 171.5 | -0.87 | 7.7 |
| (0 0 1) | 184.7 | -1.00 | 8.3 |
| (1 1 0) | 175.9 | -0.85 | 7.9 |
| (1 0 1) | 196.4 | -0.72 | 8.8 |
| (1 0 −1) | 164.2 | -0.93 | 7.4 |
| (1 1 1) | 177.8 | -0.84 | 8.0 |

### How far to trust it

These are the constants of a perfect crystal at 0 K without vibrations. Warming usually softens a crystal, and pores soften a polycrystal much more. No error bar here covers the functional's own error.
